# The melt: density, structure, diffusion, conductivity and viscosity: KRbTlV3Cl9, polymorph S1289

The nominal charges in KRbTlV3Cl9 are K +1, Rb +1, Tl +1, V +2 and Cl -1.

Classical molecular dynamics of the melt in a learned interatomic potential, with diffusion from mean squared displacements and viscosity from the Green–Kubo relation. A melt has no memory of a polymorph, so this holds for the composition. The box holds 240 atoms for 82 ps, so the melt cannot part into two liquids or lose a gas as a real one might, and diffusion in so small a box is somewhat too slow. The nuclei are classical, and the potential has no explicit electrons.

A box of 240 atoms was melted at 1871 K and drawn out into a cube. Copies were run at 1.05, 1.2 and 1.35 times 1350 K, from which a slab of polymorph S1289 showed signs of melting beside its melt in the runs on the crystal. The melting point may lie well below that. Each settled for 12 ps and was measured for 20 ps at zero pressure, and then ran for 50 ps at its mean volume with a weak thermostat. The time step was 3 fs.

A run is left out if it swelled to over 2.5 times the volume of the crystal at rest, as when something boils off, or if its volume drifted steadily by over 6% from the first three tenths of the measured stretch to the last three. So is any run hotter than one that swelled.

| T (K) | Volume over the crystal's | Drift (%) | Kept |
| --- | --- | --- | --- |
| 1420 | 1.56 ± 0.04 | 4.6 | yes |
| 1620 | 1.65 ± 0.05 | 2.2 | yes |
| 1820 | 1.87 ± 0.02 | -0.5 | yes |

At 1420 K the volume still changed by over 3%, so the values there are rough.

## Density and heat capacity

The enthalpy is measured from the crystal at rest, whose volume is 23.78 Å³ per atom. Errors are from five blocks, and are doubled, since a melt's blocks are correlated. The density is 1.66054 × 53.388/V, where 53.388 is the mean atomic mass.

| T set (K) | T found (K) | Enthalpy (meV/atom) | V (Å³/atom) | Density (g/cm³) |
| --- | --- | --- | --- | --- |
| 1420 | 1455 | 602.4 ± 4.9 | 37.02 ± 1.02 | 2.395 ± 0.066 |
| 1620 | 1633 | 676.1 ± 11.4 | 39.26 ± 1.10 | 2.258 ± 0.063 |
| 1820 | 1831 | 765.7 ± 12.9 | 44.50 ± 0.53 | 1.992 ± 0.024 |

A melt that is still settling, or boiling, shows a drift. These are successive tenths of each measured stretch, as the enthalpy and V.

| Tenth | 1420 K | 1620 K | 1820 K |
| --- | --- | --- | --- |
| 1 | 616.3, 35.69 | 693.1, 38.36 | 762.1, 44.12 |
| 2 | 603.0, 35.36 | 687.7, 38.17 | 770.0, 44.82 |
| 3 | 594.2, 36.63 | 697.6, 39.85 | 791.4, 44.99 |
| 4 | 598.9, 36.13 | 664.5, 38.67 | 772.1, 44.35 |
| 5 | 599.4, 36.96 | 652.5, 37.62 | 783.1, 45.07 |
| 6 | 610.2, 38.38 | 658.8, 39.25 | 734.3, 44.88 |
| 7 | 608.8, 38.46 | 672.7, 41.73 | 737.4, 43.50 |
| 8 | 598.9, 38.48 | 684.0, 40.95 | 753.9, 43.52 |
| 9 | 595.8, 37.35 | 672.3, 38.59 | 767.3, 43.09 |
| 10 | 598.9, 36.75 | 677.9, 39.39 | 785.9, 46.67 |

A straight line's slope is Σ (T − T̄) y / Σ (T − T̄)², with the temperatures found, and its error is from the points' errors or their scatter, whichever is larger. With y = ln V the expansion is 34.83/70755 = 492 ± 87 × 10⁻⁶/K, and with y the enthalpy the heat capacity is 30756/70755 = 0.4347 meV/K per atom, or 5.04 ± 0.43 k.

## Structure

g(r) is the density of one element's atoms at a distance r from another's, over their mean density. It was gathered in steps of 0.05 Å, and is printed in steps of 0.1 Å from the first that isn't empty.

At 1420 K:

| r (Å) | Cl–Cl | Cl–K | Cl–V | Cl–Rb | Cl–Tl | K–K | K–V | K–Rb | K–Tl | V–V | V–Rb | V–Tl | Rb–Rb | Rb–Tl | Tl–Tl |
| --- | --- | --- | --- | --- | --- | --- | --- | --- | --- | --- | --- | --- | --- | --- | --- |
| 2.05 | 0 | 0 | 0.07 | 0 | 0 | 0 | 0 | 0 | 0 | 0 | 0 | 0 | 0 | 0 | 0 |
| 2.15 | 0 | 0 | 0.91 | 0 | 0 | 0 | 0 | 0 | 0 | 0 | 0 | 0 | 0 | 0 | 0 |
| 2.25 | 0 | 0 | 3.92 | 0 | 0 | 0 | 0 | 0 | 0 | 0.01 | 0 | 0 | 0 | 0 | 0 |
| 2.35 | 0 | 0 | 7.57 | 0 | 0.04 | 0 | 0 | 0 | 0 | 0 | 0 | 0 | 0 | 0 | 0 |
| 2.45 | 0 | 0.05 | 8.69 | 0 | 0.18 | 0 | 0 | 0 | 0 | 0.03 | 0 | 0 | 0 | 0 | 0 |
| 2.55 | 0 | 0.21 | 6.81 | 0.01 | 0.64 | 0 | 0 | 0 | 0 | 0.04 | 0 | 0.01 | 0 | 0 | 0 |
| 2.65 | 0.01 | 0.66 | 4.46 | 0.13 | 1.01 | 0 | 0 | 0 | 0 | 0.16 | 0 | 0 | 0 | 0 | 0 |
| 2.75 | 0.04 | 1.47 | 2.74 | 0.43 | 1.57 | 0 | 0 | 0 | 0 | 0.25 | 0 | 0.02 | 0 | 0 | 0.06 |
| 2.85 | 0.14 | 2.12 | 1.57 | 0.94 | 1.94 | 0.05 | 0.01 | 0 | 0.03 | 0.49 | 0 | 0.01 | 0 | 0 | 0 |
| 2.95 | 0.39 | 2.47 | 0.99 | 1.66 | 2.33 | 0.05 | 0.02 | 0 | 0.02 | 0.78 | 0.01 | 0.07 | 0 | 0.03 | 0 |
| 3.05 | 0.73 | 2.38 | 0.62 | 2.18 | 2.19 | 0.05 | 0.05 | 0 | 0.05 | 1.23 | 0.03 | 0.11 | 0 | 0.05 | 0.14 |
| 3.15 | 1.22 | 2.42 | 0.46 | 2.40 | 2.05 | 0 | 0.07 | 0 | 0.26 | 1.62 | 0.04 | 0.12 | 0.09 | 0.04 | 0.31 |
| 3.25 | 1.63 | 2.29 | 0.38 | 2.30 | 1.82 | 0.04 | 0.17 | 0.06 | 0.16 | 1.69 | 0.03 | 0.21 | 0.12 | 0.08 | 0.20 |
| 3.35 | 1.98 | 1.95 | 0.27 | 2.15 | 1.55 | 0.35 | 0.21 | 0.08 | 0.25 | 1.80 | 0.12 | 0.33 | 0.04 | 0.23 | 0.62 |
| 3.45 | 2.17 | 1.66 | 0.25 | 1.99 | 1.58 | 0.33 | 0.39 | 0.15 | 0.33 | 2.00 | 0.16 | 0.53 | 0.25 | 0.15 | 0.70 |
| 3.55 | 2.17 | 1.41 | 0.25 | 1.77 | 1.44 | 0.21 | 0.64 | 0.19 | 0.55 | 1.86 | 0.32 | 0.48 | 0.10 | 0.31 | 0.69 |
| 3.65 | 2.11 | 1.22 | 0.23 | 1.52 | 1.15 | 0.46 | 0.73 | 0.20 | 0.55 | 2.13 | 0.42 | 0.77 | 0.26 | 0.44 | 0.52 |
| 3.75 | 1.94 | 1.09 | 0.24 | 1.25 | 1.09 | 0.40 | 0.91 | 0.36 | 0.48 | 1.77 | 0.62 | 1.01 | 0.59 | 0.70 | 0.87 |
| 3.85 | 1.69 | 0.98 | 0.27 | 1.21 | 1.00 | 0.67 | 1.18 | 0.56 | 0.69 | 1.67 | 0.85 | 1.14 | 0.50 | 0.79 | 0.94 |
| 3.95 | 1.48 | 0.93 | 0.32 | 1.04 | 0.84 | 0.73 | 1.23 | 0.49 | 0.92 | 1.42 | 1.11 | 1.24 | 0.14 | 0.74 | 1.00 |
| 4.05 | 1.31 | 0.92 | 0.34 | 0.99 | 0.83 | 0.77 | 1.57 | 0.68 | 0.79 | 1.23 | 1.22 | 1.54 | 0.40 | 1.02 | 1.03 |
| 4.15 | 1.14 | 0.72 | 0.37 | 0.87 | 0.83 | 1.08 | 1.72 | 0.82 | 1.12 | 1.10 | 1.47 | 1.42 | 0.35 | 0.98 | 1.37 |
| 4.25 | 1.04 | 0.75 | 0.44 | 0.88 | 0.75 | 1.37 | 1.67 | 0.80 | 1.11 | 1.01 | 1.46 | 1.61 | 0.65 | 0.91 | 1.06 |
| 4.35 | 0.95 | 0.74 | 0.51 | 0.84 | 0.73 | 0.99 | 1.70 | 0.87 | 1.16 | 1.03 | 1.63 | 1.53 | 0.74 | 1.23 | 1.01 |
| 4.45 | 0.87 | 0.67 | 0.57 | 0.74 | 0.73 | 1.14 | 1.68 | 1.13 | 1.15 | 0.94 | 1.64 | 1.52 | 1.10 | 1.32 | 1.41 |
| 4.55 | 0.89 | 0.68 | 0.64 | 0.75 | 0.76 | 1.53 | 1.65 | 1.16 | 0.98 | 0.87 | 1.78 | 1.52 | 0.88 | 1.07 | 1.05 |
| 4.65 | 0.88 | 0.66 | 0.76 | 0.73 | 0.74 | 1.29 | 1.73 | 1.17 | 1.38 | 0.91 | 1.75 | 1.68 | 1.27 | 1.25 | 1.23 |
| 4.75 | 0.92 | 0.71 | 0.81 | 0.69 | 0.74 | 1.42 | 1.64 | 1.04 | 1.24 | 0.90 | 1.86 | 1.45 | 1.10 | 1.39 | 1.23 |
| 4.85 | 0.92 | 0.73 | 0.90 | 0.71 | 0.73 | 1.48 | 1.61 | 1.09 | 1.26 | 0.78 | 1.61 | 1.56 | 1.16 | 1.44 | 1.31 |
| 4.95 | 0.92 | 0.72 | 1.01 | 0.75 | 0.72 | 1.23 | 1.58 | 1.10 | 1.21 | 0.74 | 1.74 | 1.39 | 1.19 | 1.30 | 0.92 |
| 5.05 | 0.91 | 0.75 | 1.07 | 0.78 | 0.79 | 1.61 | 1.42 | 1.08 | 1.20 | 0.66 | 1.70 | 1.44 | 1.28 | 1.08 | 0.95 |
| 5.15 | 0.86 | 0.76 | 1.13 | 0.74 | 0.78 | 1.34 | 1.46 | 1.26 | 1.15 | 0.62 | 1.72 | 1.34 | 1.07 | 1.30 | 1.40 |
| 5.25 | 0.81 | 0.84 | 1.18 | 0.76 | 0.86 | 1.61 | 1.45 | 1.41 | 1.14 | 0.48 | 1.50 | 1.39 | 1.18 | 1.10 | 1.01 |
| 5.35 | 0.78 | 0.88 | 1.24 | 0.80 | 0.93 | 1.52 | 1.28 | 1.23 | 1.10 | 0.42 | 1.62 | 1.24 | 1.10 | 1.24 | 1.03 |
| 5.45 | 0.76 | 0.91 | 1.23 | 0.83 | 0.92 | 1.27 | 1.34 | 1.21 | 1.36 | 0.44 | 1.58 | 1.25 | 1.09 | 1.18 | 1.04 |
| 5.55 | 0.76 | 0.97 | 1.24 | 0.92 | 0.97 | 1.52 | 1.24 | 1.20 | 1.09 | 0.48 | 1.36 | 1.08 | 1.26 | 1.32 | 1.09 |
| 5.65 | 0.78 | 1.02 | 1.21 | 0.95 | 1.07 | 1.59 | 1.12 | 1.25 | 1.21 | 0.45 | 1.29 | 1.09 | 1.27 | 1.17 | 0.83 |
| 5.75 | 0.80 | 1.11 | 1.20 | 1.01 | 1.10 | 1.34 | 1.07 | 1.26 | 1.18 | 0.50 | 1.24 | 1.12 | 1.28 | 1.28 | 1.26 |
| 5.85 | 0.82 | 1.12 | 1.13 | 1.06 | 1.13 | 1.39 | 1.02 | 1.10 | 1.21 | 0.49 | 1.20 | 1.01 | 1.11 | 1.24 | 1.13 |
| 5.95 | 0.87 | 1.11 | 1.09 | 1.10 | 1.20 | 1.19 | 0.96 | 1.19 | 1.02 | 0.58 | 1.10 | 1.03 | 1.09 | 1.08 | 0.79 |

At 1620 K:

| r (Å) | Cl–Cl | Cl–K | Cl–V | Cl–Rb | Cl–Tl | K–K | K–V | K–Rb | K–Tl | V–V | V–Rb | V–Tl | Rb–Rb | Rb–Tl | Tl–Tl |
| --- | --- | --- | --- | --- | --- | --- | --- | --- | --- | --- | --- | --- | --- | --- | --- |
| 2.05 | 0 | 0 | 0.13 | 0 | 0 | 0 | 0 | 0 | 0 | 0 | 0 | 0 | 0 | 0 | 0 |
| 2.15 | 0 | 0 | 1.28 | 0 | 0 | 0 | 0 | 0 | 0 | 0 | 0 | 0 | 0 | 0 | 0 |
| 2.25 | 0 | 0 | 4.59 | 0 | 0.01 | 0 | 0 | 0 | 0 | 0.01 | 0 | 0 | 0 | 0 | 0 |
| 2.35 | 0 | 0.01 | 7.94 | 0 | 0.03 | 0 | 0 | 0 | 0 | 0.01 | 0 | 0 | 0 | 0 | 0 |
| 2.45 | 0 | 0.09 | 8.26 | 0.01 | 0.30 | 0 | 0 | 0 | 0 | 0.07 | 0 | 0 | 0 | 0 | 0 |
| 2.55 | 0 | 0.27 | 6.52 | 0.04 | 0.72 | 0 | 0 | 0 | 0 | 0.05 | 0 | 0 | 0 | 0 | 0 |
| 2.65 | 0.02 | 0.80 | 4.29 | 0.17 | 1.31 | 0 | 0 | 0 | 0 | 0.20 | 0 | 0 | 0 | 0 | 0 |
| 2.75 | 0.07 | 1.45 | 2.70 | 0.55 | 1.69 | 0 | 0 | 0 | 0 | 0.27 | 0 | 0.03 | 0 | 0 | 0 |
| 2.85 | 0.16 | 2.13 | 1.63 | 1.28 | 2.16 | 0 | 0.01 | 0 | 0 | 0.52 | 0 | 0.07 | 0 | 0 | 0 |
| 2.95 | 0.42 | 2.49 | 1.05 | 1.66 | 1.92 | 0 | 0.02 | 0 | 0.03 | 0.88 | 0.01 | 0.06 | 0 | 0 | 0.11 |
| 3.05 | 0.77 | 2.36 | 0.72 | 2.00 | 2.05 | 0.05 | 0.10 | 0 | 0.02 | 1.13 | 0.01 | 0.11 | 0 | 0.03 | 0.15 |
| 3.15 | 1.24 | 2.30 | 0.53 | 2.27 | 1.86 | 0.05 | 0.05 | 0.05 | 0.14 | 1.35 | 0.02 | 0.20 | 0.05 | 0.14 | 0.19 |
| 3.25 | 1.57 | 2.09 | 0.41 | 2.31 | 1.84 | 0.13 | 0.18 | 0.13 | 0.11 | 1.60 | 0.06 | 0.35 | 0.13 | 0.06 | 0.35 |
| 3.35 | 1.89 | 1.80 | 0.33 | 2.07 | 1.68 | 0.16 | 0.29 | 0.16 | 0.31 | 1.77 | 0.10 | 0.42 | 0.08 | 0.29 | 0.58 |
| 3.45 | 2.03 | 1.72 | 0.28 | 2.04 | 1.42 | 0.12 | 0.47 | 0.17 | 0.21 | 1.94 | 0.17 | 0.46 | 0.15 | 0.33 | 0.46 |
| 3.55 | 2.11 | 1.44 | 0.31 | 1.75 | 1.30 | 0.37 | 0.59 | 0.27 | 0.38 | 1.96 | 0.35 | 0.71 | 0.26 | 0.39 | 0.66 |
| 3.65 | 2.00 | 1.27 | 0.32 | 1.43 | 1.10 | 0.38 | 0.72 | 0.22 | 0.47 | 1.90 | 0.50 | 0.62 | 0.24 | 0.48 | 0.76 |
| 3.75 | 1.86 | 1.17 | 0.32 | 1.27 | 1.01 | 0.43 | 0.81 | 0.44 | 0.57 | 1.78 | 0.64 | 0.94 | 0.23 | 0.47 | 0.85 |
| 3.85 | 1.68 | 1.01 | 0.35 | 1.21 | 0.96 | 0.47 | 1.13 | 0.37 | 0.64 | 1.68 | 0.87 | 1.16 | 0.50 | 0.81 | 1.12 |
| 3.95 | 1.50 | 0.92 | 0.32 | 1.08 | 0.90 | 0.71 | 1.23 | 0.64 | 0.84 | 1.49 | 1.06 | 1.18 | 0.44 | 0.71 | 1.21 |
| 4.05 | 1.37 | 0.84 | 0.38 | 1.03 | 0.84 | 0.87 | 1.44 | 0.68 | 0.77 | 1.31 | 1.17 | 1.40 | 0.56 | 0.84 | 1.07 |
| 4.15 | 1.24 | 0.78 | 0.44 | 0.89 | 0.81 | 0.70 | 1.51 | 0.86 | 0.75 | 1.22 | 1.40 | 1.43 | 0.67 | 1.11 | 1.47 |
| 4.25 | 1.09 | 0.79 | 0.47 | 0.87 | 0.77 | 1.02 | 1.56 | 0.80 | 1.06 | 1.24 | 1.52 | 1.29 | 0.76 | 0.98 | 1.17 |
| 4.35 | 1.02 | 0.73 | 0.51 | 0.80 | 0.74 | 0.90 | 1.58 | 1.00 | 0.97 | 1.09 | 1.46 | 1.33 | 1.05 | 1.29 | 1.65 |
| 4.45 | 0.95 | 0.77 | 0.59 | 0.79 | 0.76 | 0.86 | 1.72 | 0.92 | 1.07 | 1.06 | 1.56 | 1.42 | 0.72 | 1.06 | 1.19 |
| 4.55 | 0.92 | 0.77 | 0.66 | 0.74 | 0.77 | 1.14 | 1.68 | 1.20 | 1.18 | 1.02 | 1.58 | 1.45 | 0.73 | 0.97 | 1.23 |
| 4.65 | 0.95 | 0.73 | 0.74 | 0.75 | 0.77 | 1.15 | 1.71 | 1.40 | 1.14 | 1.01 | 1.56 | 1.51 | 0.85 | 1.33 | 1.28 |
| 4.75 | 0.95 | 0.78 | 0.80 | 0.74 | 0.74 | 1.61 | 1.62 | 1.38 | 1.01 | 0.92 | 1.72 | 1.47 | 1.12 | 1.25 | 1.06 |
| 4.85 | 0.96 | 0.74 | 0.92 | 0.73 | 0.71 | 1.20 | 1.67 | 1.30 | 1.27 | 0.88 | 1.65 | 1.45 | 1.06 | 1.45 | 1.61 |
| 4.95 | 0.92 | 0.77 | 0.97 | 0.74 | 0.76 | 1.47 | 1.64 | 1.41 | 1.24 | 0.76 | 1.57 | 1.36 | 1.15 | 1.38 | 0.98 |
| 5.05 | 0.90 | 0.80 | 1.09 | 0.76 | 0.78 | 1.43 | 1.65 | 1.48 | 1.19 | 0.70 | 1.65 | 1.30 | 1.10 | 1.28 | 1.14 |
| 5.15 | 0.85 | 0.74 | 1.13 | 0.78 | 0.77 | 1.36 | 1.52 | 1.37 | 1.20 | 0.63 | 1.67 | 1.25 | 1.17 | 1.25 | 0.98 |
| 5.25 | 0.83 | 0.82 | 1.18 | 0.77 | 0.81 | 1.47 | 1.48 | 1.31 | 1.41 | 0.62 | 1.47 | 1.26 | 1.19 | 1.33 | 1.34 |
| 5.35 | 0.79 | 0.92 | 1.22 | 0.77 | 0.84 | 1.30 | 1.48 | 1.35 | 1.27 | 0.51 | 1.48 | 1.11 | 1.23 | 1.47 | 1.08 |
| 5.45 | 0.80 | 0.92 | 1.23 | 0.83 | 0.92 | 1.13 | 1.23 | 1.22 | 1.18 | 0.56 | 1.41 | 1.15 | 1.37 | 1.41 | 1.19 |
| 5.55 | 0.80 | 0.94 | 1.26 | 0.86 | 0.93 | 1.28 | 1.37 | 1.39 | 1.03 | 0.50 | 1.42 | 1.07 | 1.26 | 1.19 | 1.32 |
| 5.65 | 0.81 | 1.00 | 1.22 | 0.87 | 1.01 | 1.02 | 1.11 | 1.27 | 1.08 | 0.53 | 1.36 | 1.01 | 1.00 | 1.19 | 1.11 |
| 5.75 | 0.80 | 1.02 | 1.18 | 1.02 | 1.02 | 1.30 | 1.05 | 1.31 | 0.96 | 0.53 | 1.19 | 1.09 | 1.13 | 1.16 | 1.16 |
| 5.85 | 0.81 | 1.07 | 1.14 | 1.00 | 1.09 | 1.02 | 1.06 | 1.31 | 0.99 | 0.57 | 1.05 | 0.95 | 1.05 | 1.26 | 0.98 |
| 5.95 | 0.89 | 1.11 | 1.11 | 1.08 | 1.11 | 1.12 | 0.95 | 1.19 | 1.14 | 0.65 | 1.00 | 0.96 | 1.00 | 1.08 | 1.16 |

At 1820 K:

| r (Å) | Cl–Cl | Cl–K | Cl–V | Cl–Rb | Cl–Tl | K–K | K–V | K–Rb | K–Tl | V–V | V–Rb | V–Tl | Rb–Rb | Rb–Tl | Tl–Tl |
| --- | --- | --- | --- | --- | --- | --- | --- | --- | --- | --- | --- | --- | --- | --- | --- |
| 1.75 | 0 | 0 | 0 | 0 | 0 | 0 | 0 | 0 | 0 | 0.02 | 0 | 0 | 0 | 0 | 0 |
| 1.85 | 0 | 0 | 0 | 0 | 0 | 0 | 0 | 0 | 0 | 0 | 0 | 0 | 0 | 0 | 0 |
| 1.95 | 0 | 0 | 0.01 | 0 | 0 | 0 | 0 | 0 | 0 | 0 | 0 | 0 | 0 | 0 | 0 |
| 2.05 | 0 | 0 | 0.31 | 0 | 0 | 0 | 0 | 0 | 0 | 0 | 0 | 0 | 0 | 0 | 0 |
| 2.15 | 0 | 0 | 2.11 | 0 | 0 | 0 | 0 | 0 | 0 | 0 | 0 | 0 | 0 | 0 | 0 |
| 2.25 | 0 | 0 | 5.60 | 0 | 0.01 | 0 | 0 | 0 | 0 | 0.03 | 0 | 0 | 0 | 0 | 0 |
| 2.35 | 0 | 0.01 | 8.60 | 0 | 0.11 | 0 | 0 | 0 | 0 | 0.03 | 0 | 0 | 0 | 0 | 0 |
| 2.45 | 0 | 0.15 | 8.46 | 0 | 0.36 | 0 | 0 | 0 | 0 | 0.09 | 0 | 0 | 0 | 0 | 0 |
| 2.55 | 0 | 0.39 | 6.26 | 0.07 | 1.00 | 0 | 0 | 0 | 0 | 0.13 | 0 | 0.01 | 0 | 0 | 0 |
| 2.65 | 0.03 | 0.94 | 4.24 | 0.30 | 1.55 | 0 | 0 | 0 | 0 | 0.26 | 0.01 | 0 | 0 | 0 | 0 |
| 2.75 | 0.09 | 1.58 | 2.62 | 0.67 | 1.89 | 0 | 0 | 0 | 0 | 0.41 | 0 | 0.03 | 0 | 0 | 0 |
| 2.85 | 0.22 | 2.24 | 1.62 | 1.17 | 2.24 | 0 | 0.03 | 0 | 0 | 0.63 | 0.02 | 0.01 | 0 | 0 | 0 |
| 2.95 | 0.44 | 2.29 | 1.07 | 1.89 | 2.15 | 0 | 0.02 | 0.03 | 0.06 | 0.81 | 0 | 0.20 | 0 | 0 | 0.18 |
| 3.05 | 0.82 | 2.33 | 0.79 | 2.18 | 1.86 | 0.06 | 0.07 | 0.11 | 0.17 | 1.00 | 0.05 | 0.16 | 0 | 0.06 | 0.17 |
| 3.15 | 1.18 | 2.29 | 0.58 | 2.28 | 1.95 | 0 | 0.23 | 0.05 | 0.32 | 1.21 | 0.05 | 0.23 | 0.05 | 0.08 | 0.21 |
| 3.25 | 1.53 | 2.28 | 0.51 | 2.21 | 1.67 | 0.15 | 0.25 | 0.10 | 0.25 | 1.43 | 0.13 | 0.32 | 0.20 | 0.05 | 0.30 |
| 3.35 | 1.71 | 1.81 | 0.40 | 1.94 | 1.51 | 0.05 | 0.27 | 0.21 | 0.37 | 1.56 | 0.22 | 0.53 | 0.24 | 0.28 | 0.28 |
| 3.45 | 1.91 | 1.68 | 0.36 | 1.74 | 1.35 | 0.09 | 0.46 | 0.22 | 0.31 | 1.78 | 0.29 | 0.51 | 0.13 | 0.13 | 0.75 |
| 3.55 | 1.98 | 1.50 | 0.37 | 1.68 | 1.26 | 0.33 | 0.53 | 0.23 | 0.39 | 1.80 | 0.42 | 0.65 | 0.25 | 0.48 | 0.50 |
| 3.65 | 1.96 | 1.31 | 0.33 | 1.53 | 1.25 | 0.31 | 0.83 | 0.33 | 0.61 | 1.78 | 0.55 | 0.80 | 0.24 | 0.39 | 0.83 |
| 3.75 | 1.84 | 1.08 | 0.35 | 1.36 | 1.07 | 0.30 | 1.09 | 0.50 | 0.63 | 1.72 | 0.74 | 0.95 | 0.26 | 0.50 | 0.93 |
| 3.85 | 1.70 | 1.05 | 0.37 | 1.20 | 1.01 | 0.35 | 1.24 | 0.42 | 0.86 | 1.59 | 0.84 | 1.12 | 0.35 | 0.62 | 0.78 |
| 3.95 | 1.60 | 0.93 | 0.38 | 1.09 | 0.95 | 0.77 | 1.21 | 0.69 | 0.92 | 1.53 | 0.91 | 1.17 | 0.61 | 0.75 | 1.07 |
| 4.05 | 1.45 | 0.90 | 0.44 | 0.98 | 0.91 | 0.64 | 1.35 | 0.72 | 0.92 | 1.33 | 1.23 | 1.34 | 0.51 | 0.73 | 0.86 |
| 4.15 | 1.27 | 0.83 | 0.45 | 0.95 | 0.86 | 0.51 | 1.54 | 0.88 | 0.91 | 1.30 | 1.43 | 1.39 | 0.49 | 0.85 | 0.79 |
| 4.25 | 1.20 | 0.77 | 0.51 | 0.84 | 0.79 | 0.78 | 1.60 | 0.65 | 0.97 | 1.23 | 1.62 | 1.58 | 0.52 | 0.90 | 1.22 |
| 4.35 | 1.13 | 0.81 | 0.52 | 0.89 | 0.76 | 0.58 | 1.58 | 0.91 | 1.08 | 1.13 | 1.52 | 1.47 | 1.02 | 0.94 | 1.22 |
| 4.45 | 1.06 | 0.77 | 0.62 | 0.79 | 0.81 | 0.90 | 1.58 | 0.96 | 1.19 | 1.09 | 1.60 | 1.39 | 0.82 | 1.00 | 1.24 |
| 4.55 | 0.99 | 0.73 | 0.66 | 0.84 | 0.85 | 0.83 | 1.51 | 1.12 | 1.19 | 1.04 | 1.53 | 1.42 | 0.56 | 1.06 | 1.04 |
| 4.65 | 1.00 | 0.77 | 0.73 | 0.77 | 0.82 | 0.92 | 1.62 | 0.92 | 1.34 | 1.10 | 1.68 | 1.36 | 0.97 | 1.07 | 1.16 |
| 4.75 | 0.99 | 0.80 | 0.85 | 0.75 | 0.82 | 1.39 | 1.71 | 1.14 | 1.12 | 0.90 | 1.67 | 1.45 | 1.00 | 1.17 | 1.27 |
| 4.85 | 0.97 | 0.75 | 0.88 | 0.75 | 0.79 | 0.89 | 1.55 | 1.31 | 1.35 | 0.84 | 1.68 | 1.44 | 1.04 | 1.12 | 1.13 |
| 4.95 | 0.90 | 0.79 | 0.98 | 0.79 | 0.80 | 1.07 | 1.65 | 1.37 | 1.41 | 0.88 | 1.62 | 1.29 | 0.92 | 1.29 | 1.17 |
| 5.05 | 0.89 | 0.82 | 1.03 | 0.77 | 0.84 | 1.13 | 1.55 | 1.27 | 1.24 | 0.78 | 1.62 | 1.40 | 0.86 | 1.09 | 1.11 |
| 5.15 | 0.86 | 0.81 | 1.04 | 0.81 | 0.81 | 1.05 | 1.54 | 1.40 | 1.22 | 0.69 | 1.53 | 1.28 | 1.11 | 1.09 | 1.12 |
| 5.25 | 0.89 | 0.83 | 1.11 | 0.79 | 0.83 | 1.24 | 1.32 | 1.08 | 1.30 | 0.62 | 1.48 | 1.33 | 1.12 | 1.13 | 1.35 |
| 5.35 | 0.81 | 0.88 | 1.15 | 0.88 | 0.89 | 1.22 | 1.27 | 1.21 | 1.22 | 0.55 | 1.50 | 1.14 | 1.08 | 1.01 | 1.52 |
| 5.45 | 0.80 | 0.87 | 1.18 | 0.90 | 0.95 | 1.00 | 1.32 | 1.14 | 1.19 | 0.63 | 1.41 | 1.19 | 1.25 | 1.01 | 0.81 |
| 5.55 | 0.79 | 0.95 | 1.21 | 0.84 | 0.95 | 0.93 | 1.26 | 1.21 | 1.45 | 0.56 | 1.39 | 1.20 | 1.00 | 0.94 | 1.22 |
| 5.65 | 0.82 | 0.96 | 1.18 | 0.94 | 0.98 | 1.25 | 1.15 | 1.35 | 1.23 | 0.55 | 1.25 | 1.15 | 1.41 | 1.03 | 1.08 |
| 5.75 | 0.83 | 1.03 | 1.17 | 0.97 | 1.04 | 0.92 | 1.13 | 1.31 | 1.17 | 0.61 | 1.27 | 1.06 | 0.98 | 1.03 | 1.33 |
| 5.85 | 0.86 | 1.09 | 1.14 | 1.01 | 1.10 | 1.27 | 0.97 | 1.33 | 1.24 | 0.61 | 1.18 | 1.05 | 0.94 | 0.97 | 1.22 |
| 5.95 | 0.86 | 1.13 | 1.11 | 1.08 | 1.12 | 1.02 | 0.97 | 1.26 | 1.23 | 0.68 | 1.13 | 1.05 | 0.72 | 1.09 | 0.96 |

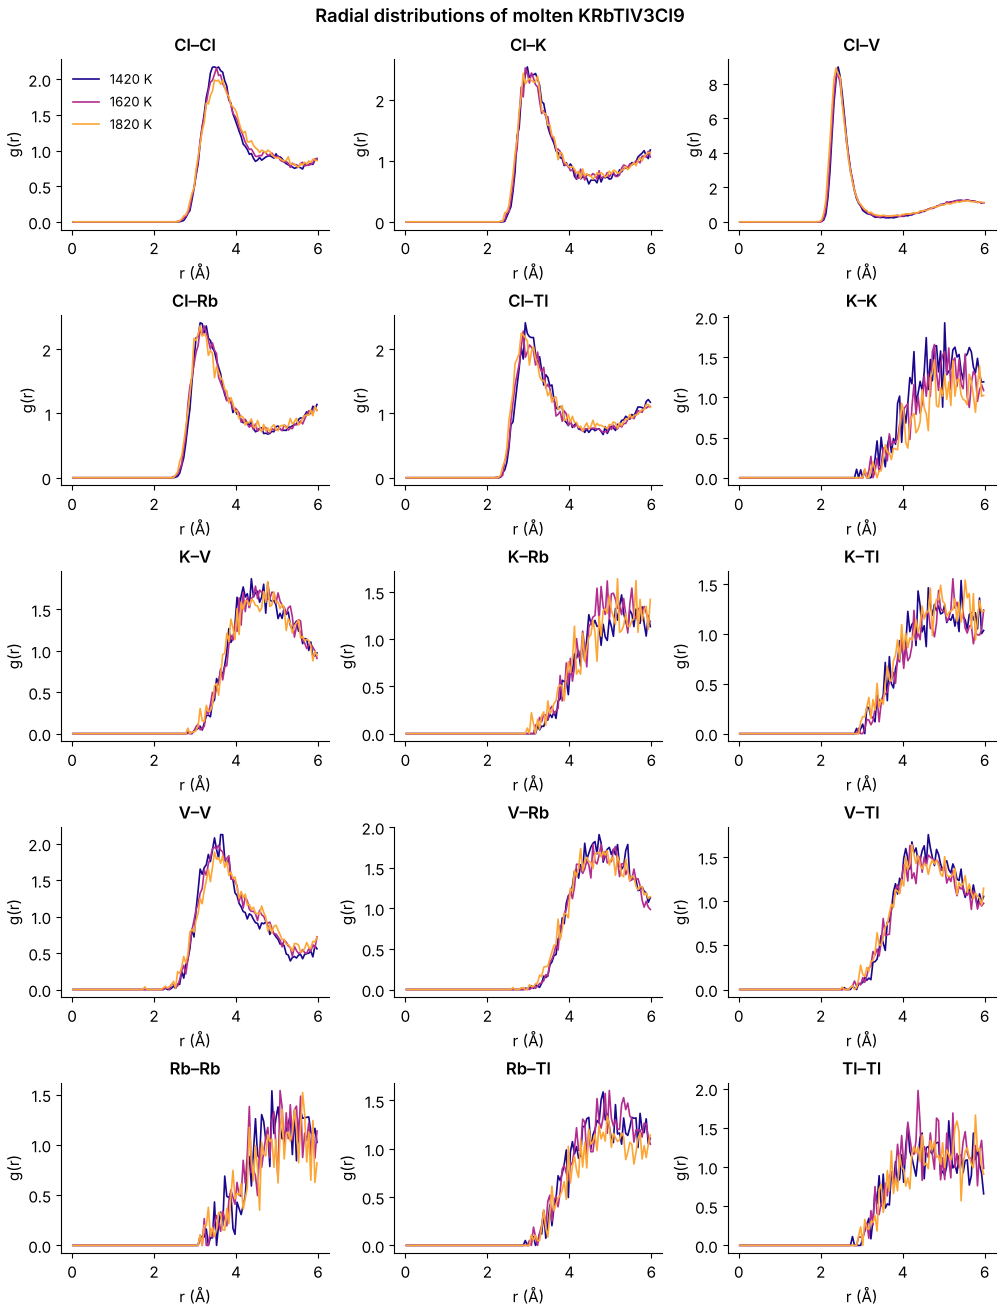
The radial distribution of each pair of elements in molten KRbTlV3Cl9, at 1420, 1620 and 1820 K.

The number of neighbours is the integral of 4πr²ρ g(r) out to the minimum after the first peak, on the finer steps. A peak under 0.8 doesn't count, and a pair is left out unless g(r), smoothed, then falls to under 1 and under 0.6 of the peak within the range gathered.

| T (K) | Pair | Peak (Å) | Height | Minimum (Å) | Of the second round the first | Of the first round the second |
| --- | --- | --- | --- | --- | --- | --- |
| 1420 | Cl–Cl | 3.48 | 2.2 | 5.55 | 11.04 | 11.04 |
| 1620 | Cl–Cl | 3.53 | 2.2 | 5.45 | 10.09 | 10.09 |
| 1820 | Cl–Cl | 3.48 | 2.0 | 5.55 | 9.46 | 9.46 |
| 1420 | Cl–K | 2.98 | 2.5 | 4.60 | 0.74 | 6.70 |
| 1620 | Cl–K | 2.93 | 2.5 | 4.80 | 0.78 | 7.03 |
| 1820 | Cl–K | 2.88 | 2.4 | 4.60 | 0.64 | 5.74 |
| 1420 | Cl–V | 2.43 | 9.0 | 3.70 | 1.78 | 5.35 |
| 1620 | Cl–V | 2.43 | 8.5 | 3.50 | 1.68 | 5.03 |
| 1820 | Cl–V | 2.38 | 8.9 | 3.70 | 1.62 | 4.86 |
| 1420 | Cl–Rb | 3.12 | 2.4 | 4.80 | 0.82 | 7.37 |
| 1620 | Cl–Rb | 3.23 | 2.4 | 4.85 | 0.79 | 7.15 |
| 1820 | Cl–Rb | 3.12 | 2.4 | 4.75 | 0.68 | 6.10 |
| 1420 | Cl–Tl | 2.93 | 2.4 | 4.85 | 0.81 | 7.32 |
| 1620 | Cl–Tl | 2.88 | 2.3 | 4.85 | 0.76 | 6.87 |
| 1820 | Cl–Tl | 2.83 | 2.2 | 4.35 | 0.54 | 4.86 |
| 1420 | V–V | 3.62 | 2.1 | 5.40 | 3.23 | 3.23 |
| 1620 | V–V | 3.58 | 2.0 | 5.60 | 3.40 | 3.40 |
| 1820 | V–V | 3.48 | 1.9 | 5.65 | 3.07 | 3.07 |

## Diffusion

The mean squared displacement of Cl, in Å²:

| Time (ps) | 1420 K | 1620 K | 1820 K |
| --- | --- | --- | --- |
| 0.1 | 0.55 | 0.63 | 0.76 |
| 0.2 | 1.14 | 1.38 | 1.80 |
| 0.3 | 1.67 | 2.08 | 2.85 |
| 0.4 | 2.17 | 2.76 | 3.93 |
| 0.7 | 3.47 | 4.70 | 7.07 |
| 1.2 | 5.40 | 7.78 | 12.13 |
| 1.9 | 7.88 | 11.84 | 19.01 |
| 3.1 | 11.78 | 18.28 | 30.47 |
| 5.0 | 17.79 | 27.92 | 49.07 |
| 7.5 | 25.61 | 40.53 | 75.38 |
| 10.0 | 33.35 | 52.43 | 100.45 |
| 12.5 | 40.32 | 63.88 | 123.52 |
| 15.0 | 47.29 | 76.15 | 149.37 |
| 17.5 | 54.38 | 87.56 | 175.00 |
| 20.0 | 61.87 | 98.56 | 200.44 |

The mean squared displacement of K, in Å²:

| Time (ps) | 1420 K | 1620 K | 1820 K |
| --- | --- | --- | --- |
| 0.1 | 0.70 | 0.77 | 0.90 |
| 0.2 | 1.82 | 2.05 | 2.50 |
| 0.3 | 2.78 | 3.18 | 4.06 |
| 0.4 | 3.56 | 4.16 | 5.49 |
| 0.7 | 5.43 | 6.93 | 9.55 |
| 1.2 | 8.18 | 11.46 | 16.67 |
| 1.9 | 12.15 | 17.58 | 26.62 |
| 3.1 | 19.01 | 28.13 | 43.09 |
| 5.0 | 29.83 | 43.65 | 67.12 |
| 7.5 | 45.31 | 64.21 | 102.44 |
| 10.0 | 58.94 | 80.56 | 139.09 |
| 12.5 | 73.41 | 97.17 | 173.77 |
| 15.0 | 85.68 | 116.57 | 209.32 |
| 17.5 | 100.05 | 131.20 | 238.20 |
| 20.0 | 113.36 | 148.16 | 261.43 |

The mean squared displacement of V, in Å²:

| Time (ps) | 1420 K | 1620 K | 1820 K |
| --- | --- | --- | --- |
| 0.1 | 0.31 | 0.37 | 0.45 |
| 0.2 | 0.66 | 0.81 | 1.05 |
| 0.3 | 0.95 | 1.20 | 1.65 |
| 0.4 | 1.26 | 1.62 | 2.31 |
| 0.7 | 2.08 | 2.86 | 4.37 |
| 1.2 | 3.26 | 4.83 | 7.93 |
| 1.9 | 4.78 | 7.47 | 13.13 |
| 3.1 | 7.22 | 11.79 | 22.08 |
| 5.0 | 11.05 | 18.20 | 36.65 |
| 7.5 | 16.30 | 26.58 | 57.39 |
| 10.0 | 21.34 | 34.43 | 76.93 |
| 12.5 | 25.50 | 41.68 | 94.39 |
| 15.0 | 29.53 | 49.52 | 114.53 |
| 17.5 | 33.59 | 55.44 | 134.66 |
| 20.0 | 38.46 | 62.20 | 155.05 |

The mean squared displacement of Rb, in Å²:

| Time (ps) | 1420 K | 1620 K | 1820 K |
| --- | --- | --- | --- |
| 0.1 | 0.36 | 0.39 | 0.48 |
| 0.2 | 1.15 | 1.27 | 1.57 |
| 0.3 | 2.01 | 2.26 | 2.88 |
| 0.4 | 2.82 | 3.23 | 4.23 |
| 0.7 | 4.80 | 5.83 | 8.21 |
| 1.2 | 7.49 | 9.84 | 14.58 |
| 1.9 | 11.09 | 15.13 | 23.16 |
| 3.1 | 17.02 | 24.21 | 37.24 |
| 5.0 | 26.33 | 38.57 | 58.96 |
| 7.5 | 39.14 | 56.72 | 90.88 |
| 10.0 | 50.88 | 71.76 | 123.68 |
| 12.5 | 63.55 | 87.19 | 156.54 |
| 15.0 | 78.11 | 104.65 | 183.30 |
| 17.5 | 92.10 | 121.69 | 212.81 |
| 20.0 | 110.22 | 135.09 | 245.88 |

The mean squared displacement of Tl, in Å²:

| Time (ps) | 1420 K | 1620 K | 1820 K |
| --- | --- | --- | --- |
| 0.1 | 0.16 | 0.18 | 0.20 |
| 0.2 | 0.57 | 0.64 | 0.75 |
| 0.3 | 1.15 | 1.29 | 1.53 |
| 0.4 | 1.80 | 2.06 | 2.48 |
| 0.7 | 3.87 | 4.59 | 5.79 |
| 1.2 | 6.95 | 8.80 | 11.84 |
| 1.9 | 10.74 | 14.41 | 20.38 |
| 3.1 | 17.19 | 23.34 | 35.12 |
| 5.0 | 27.24 | 35.89 | 59.44 |
| 7.5 | 41.54 | 51.46 | 94.78 |
| 10.0 | 54.42 | 68.93 | 129.96 |
| 12.5 | 67.16 | 87.57 | 162.55 |
| 15.0 | 80.94 | 104.79 | 196.70 |
| 17.5 | 92.13 | 122.94 | 224.55 |
| 20.0 | 102.48 | 143.39 | 257.86 |

D is a sixth of the slope between a tenth and four tenths of the run, with an error from resampling the atoms. The table has it in 10⁻⁵ cm²/s, which is a tenth of an Å²/ps.

| Element | 1420 K | 1620 K | 1820 K |
| --- | --- | --- | --- |
| Cl | 4.84 ± 0.27 | 7.83 ± 0.40 | 16.68 ± 0.77 |
| K | 9.18 ± 1.35 | 11.48 ± 1.89 | 21.96 ± 3.67 |
| V | 2.97 ± 0.29 | 4.86 ± 0.40 | 13.00 ± 1.20 |
| Rb | 9.14 ± 1.59 | 10.74 ± 1.55 | 20.52 ± 2.45 |
| Tl | 8.39 ± 1.49 | 11.90 ± 1.61 | 21.88 ± 3.03 |

## Ionic conductivity

If the ions moved independently with their nominal charges, σ would be Σ N q² D / (V kT), which is 16.02 S/cm when q is in e, D in Å²/ps, V in Å³ and kT in eV. At 1420 K that is 16.02 × (144 × 1² × 0.4837 + 16 × 1² × 0.9185 + 48 × 2² × 0.2968 + 16 × 1² × 0.9136 + 16 × 1² × 0.8394)/(8883 × 0.1224) = 2.50 S/cm. Ions that are bound in a complex move together and carry less. So the second value uses the growth of the squared total dipole, Σ q r, between 1 and 3 ps, in the place of 6 t Σ N q² D. Its error is from five blocks.

| T (K) | Independent (S/cm) | Dipole's growth over 6 t V (e²/Å ps) | Together (S/cm) |
| --- | --- | --- | --- |
| 1420 | 2.50 ± 0.12 | 8.04e-3 ± 2.22e-3 | 1.05 ± 0.29 |
| 1620 | 3.18 ± 0.13 | 1.48e-2 ± 1.67e-3 | 1.70 ± 0.19 |
| 1820 | 5.67 ± 0.26 | 1.59e-2 ± 4.19e-3 | 1.63 ± 0.43 |

## Viscosity

The viscosity is V/kT times the integral of a shear stress's correlation with itself. Five independent shear stresses were followed, each in two halves of the run, and the error is the standard error of those ten. The table has the integral in mPa s against its upper limit.

| Limit (ps) | 1420 K | 1620 K | 1820 K |
| --- | --- | --- | --- |
| 0.2 | 0.62 ± 0.04 | 0.56 ± 0.02 | 0.36 ± 0.03 |
| 0.4 | 0.77 ± 0.06 | 0.66 ± 0.05 | 0.39 ± 0.04 |
| 0.6 | 0.88 ± 0.08 | 0.71 ± 0.07 | 0.42 ± 0.05 |
| 0.8 | 0.97 ± 0.09 | 0.73 ± 0.08 | 0.40 ± 0.04 |
| 1.0 | 1.03 ± 0.12 | 0.74 ± 0.08 | 0.39 ± 0.04 |
| 1.2 | 1.01 ± 0.13 | 0.72 ± 0.09 | 0.37 ± 0.04 |
| 1.4 | 1.07 ± 0.15 | 0.73 ± 0.09 | 0.36 ± 0.04 |
| 1.6 | 1.11 ± 0.16 | 0.73 ± 0.10 | 0.35 ± 0.05 |
| 1.8 | 1.12 ± 0.19 | 0.74 ± 0.12 | 0.33 ± 0.06 |
| 2.0 | 1.11 ± 0.22 | 0.72 ± 0.13 | 0.36 ± 0.07 |
| 2.2 | 1.13 ± 0.24 | 0.72 ± 0.14 | 0.35 ± 0.07 |
| 2.4 | 1.12 ± 0.26 | 0.66 ± 0.16 | 0.33 ± 0.08 |
| 2.6 | 1.18 ± 0.29 | 0.64 ± 0.17 | 0.36 ± 0.09 |
| 2.8 | 1.26 ± 0.31 | 0.63 ± 0.17 | 0.38 ± 0.10 |
| 3.0 | 1.30 ± 0.33 | 0.61 ± 0.17 | 0.42 ± 0.12 |
| 3.2 | 1.34 ± 0.35 | 0.61 ± 0.16 | 0.43 ± 0.12 |
| 3.4 | 1.40 ± 0.37 | 0.66 ± 0.17 | 0.42 ± 0.12 |
| 3.6 | 1.45 ± 0.38 | 0.70 ± 0.15 | 0.40 ± 0.12 |
| 3.8 | 1.48 ± 0.40 | 0.67 ± 0.16 | 0.40 ± 0.13 |
| 4.0 | 1.50 ± 0.41 | 0.63 ± 0.17 | 0.38 ± 0.13 |

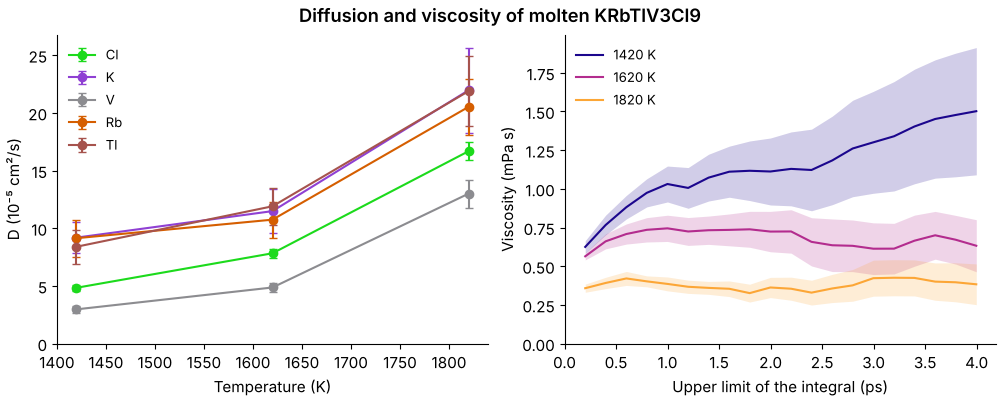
Each element's diffusion coefficient in molten KRbTlV3Cl9 against temperature (left), and the Green–Kubo integral of its shear stress with its standard error (right). Its noise grows with the limit, so a viscosity is read from the first stretch that rises by under 15%, if there is one, and leaves out any later drift.

Noise grows with the limit, so the value taken is the mean over the first stretch, from 0.6, 1, 1.4 or 2 ps to twice that, in which the integral rises by under 15%. Half that stretch's change is added to its error in quadrature. Failing such a stretch the last is used, and gives only a lower limit if the rise is larger than the error. At 1420 K it is 0.97 ± 0.12 mPa s, from 0.6 to 1.2 ps. At 1620 K it is 0.73 ± 0.08 mPa s, from 0.6 to 1.2 ps. At 1820 K it is 0.39 ± 0.05 mPa s, from 0.6 to 1.2 ps.
